# The search for the structures of Ba4Ti3Si3

Ba4Ti3Si3 is treated as an alloy, with no charges. A search relaxed 35233 starts, in cells of up to 60 atoms, and found 3704 distinct states, numbered from the lowest. These energies come from a learned interatomic potential, not from DFT, and are for static structures at zero pressure. They are in meV per atom above the lowest state. A structure is given by its space group, its conventional cell in Å and degrees, and one atom of each site, with its Wyckoff position and fractional coordinates. Wave vectors and meshes refer to the primitive cell that was calculated, which isn't always the one printed. An atom's neighbours are those within 1.2 times the distance of its nearest, with each distance scaled by the two atoms' covalent radii, and any within the sum of those radii.

## The course of the search

Of the states, 2 lie within 5 meV/atom of the lowest, 8 within 10, 79 within 25, 732 within 50 and 1778 within 100. After the first search, 3 more lineages each began from starts of their own, and then all were merged. Before the merger the first search ended at 0.0 meV/atom, and the others at +14.6, +15.5 and +21.4. No start reached the lowest state directly: it came from changing or reordering another, so a lower state may well exist. Within 50 meV/atom of it, starts reached 732 states, 425 of them only once and 100 twice. By the Chao1 estimate about 892 more in that range were missed.

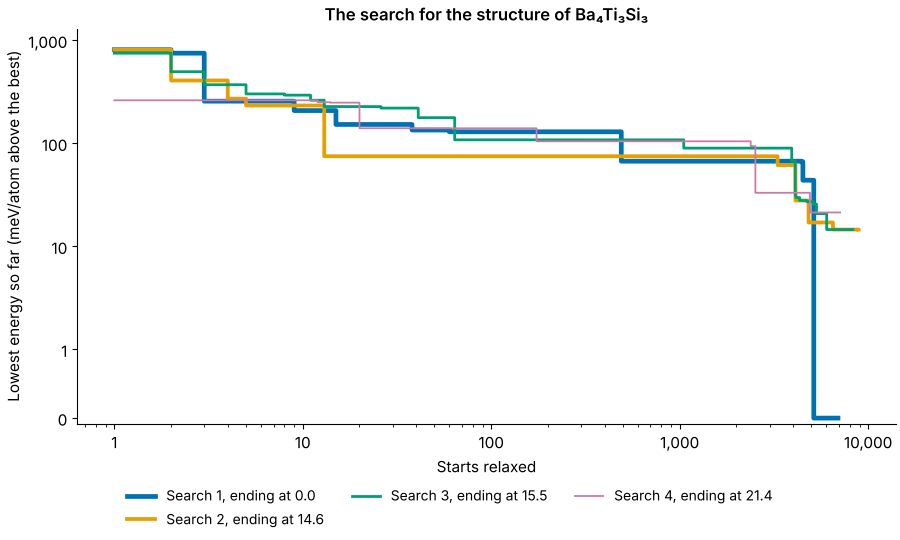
The lowest energy against the number of starts in 4 independent searches, which ended at 0.0, 14.6, 15.5 and 21.4 meV/atom above the lowest state. The curves use each state's final energy, so a curve can fall below the end that its search recorded. They were then merged, and 3,960 more starts, not shown, found nothing lower. The energy axis is linear up to 1 meV/atom and logarithmic above.

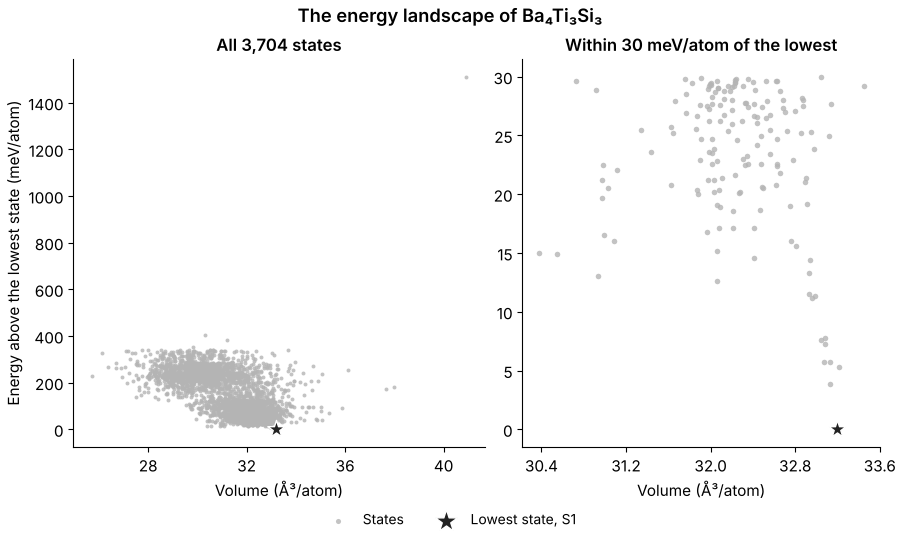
The energy and volume of the 3,704 states that the search relaxed fully, of which 158 lie within 30 meV/atom of the lowest. The lowest, S1, has space group P21/m and 33.20 Å³/atom. Only the lower starts were followed to the end, so high states are under-counted.

## The low-lying structures

S1, with 20 atoms in the cell that was calculated:
P21/m; a 4.280, b 4.280, c 36.246, α 90.0, β 90.0, γ 90.0
Ba 2e 0.250 0.250 0.955
Ba 2e 0.250 0.250 0.416
Ba 2e 0.249 0.250 0.692
Ba 2e 0.251 0.250 0.141
Ti 2e 0.250 0.750 0.500
Ti 2e 0.751 0.250 0.224
Ti 2e 0.749 0.250 0.776
Si 2e 0.251 0.250 0.264
Si 2e 0.249 0.250 0.817
Si 2e 0.250 0.250 0.541
Ba has 12 or 16 neighbours at 3.40–4.94 Å (uncounted ones from 4.48); Ti has 12 neighbours at 2.59–3.73 Å; Si has 8 neighbours at 2.59–3.42 Å.
Volume 33.20 Å³/atom. Energy 0.0 meV/atom.

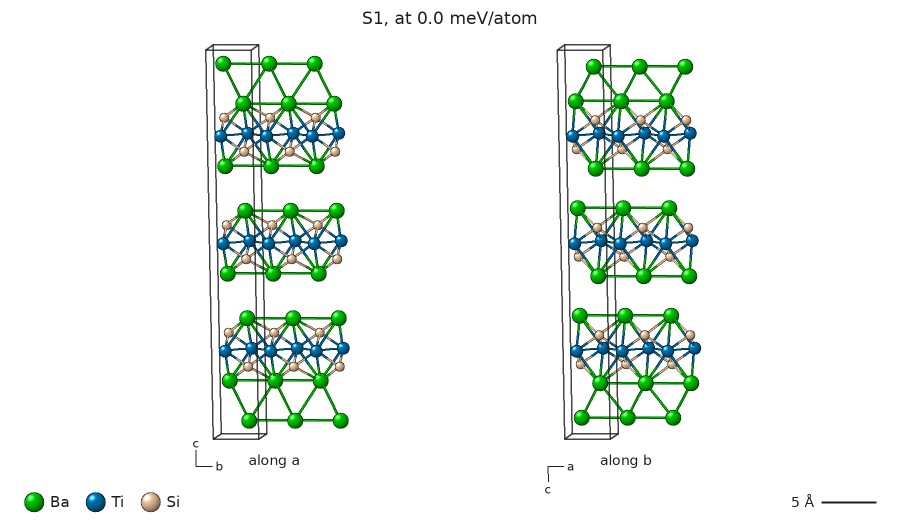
S1, at 0.0 meV/atom, seen along a (left) and along b (right), with its conventional cell outlined.

S2, with 60 atoms in the cell that was calculated:
Cm; a 6.067, b 6.067, c 107.993, α 90.0, β 90.0, γ 90.0
Ba 2a 0.376 0.000 0.697
Ba 2a 0.379 0.000 0.878
Ba 2a 0.376 0.000 0.785
Ba 2a 0.879 0.000 0.934
Ba 2a 0.879 0.000 0.821
Ba 2a 0.378 0.000 0.966
Ba 2a 0.876 0.000 0.729
Ba 2a 0.370 0.000 0.362
Ba 2a 0.870 0.000 0.332
Ba 2a 0.372 0.000 0.543
Ba 2a 0.371 0.000 0.450
Ba 2a 0.375 0.000 0.635
Ba 2a 0.872 0.000 0.486
Ba 2a 0.875 0.000 0.667
Ba 2a 0.871 0.000 0.394
Ba 2a 0.875 0.000 0.579
Ba 2a 0.877 0.000 0.997
Ba 2a 0.872 0.000 0.177
Ba 2a 0.876 0.000 0.085
Ba 2a 0.871 0.000 0.270
Ba 2a 0.372 0.000 0.121
Ba 2a 0.371 0.000 0.302
Ba 2a 0.376 0.000 0.029
Ba 2a 0.371 0.000 0.213
Ti 4b 0.629 0.250 0.849
Ti 4b 0.629 0.250 0.907
Ti 4b 0.626 0.750 0.757
Ti 4b 0.622 0.250 0.514
Ti 4b 0.625 0.750 0.607
Ti 4b 0.621 0.750 0.422
Ti 4b 0.622 0.750 0.149
Ti 4b 0.621 0.250 0.242
Ti 4b 0.626 0.250 0.056
Si 2a 0.879 0.000 0.893
Si 2a 0.376 0.000 0.743
Si 2a 0.379 0.000 0.920
Si 2a 0.876 0.000 0.770
Si 2a 0.379 0.000 0.836
Si 2a 0.879 0.000 0.862
Si 2a 0.375 0.000 0.593
Si 2a 0.371 0.000 0.408
Si 2a 0.875 0.000 0.621
Si 2a 0.871 0.000 0.435
Si 2a 0.372 0.000 0.501
Si 2a 0.872 0.000 0.528
Si 2a 0.871 0.000 0.228
Si 2a 0.876 0.000 0.043
Si 2a 0.371 0.000 0.255
Si 2a 0.376 0.000 0.070
Si 2a 0.872 0.000 0.135
Si 2a 0.372 0.000 0.163
Ba has 12 to 20 neighbours at 3.40–4.96 Å (uncounted ones from 4.41); Ti has 12 neighbours at 2.57–3.77 Å; Si has 8 neighbours at 2.57–3.47 Å (uncounted ones from 3.36, among them Si).
Volume 33.13 Å³/atom. Energy +3.9 meV/atom.

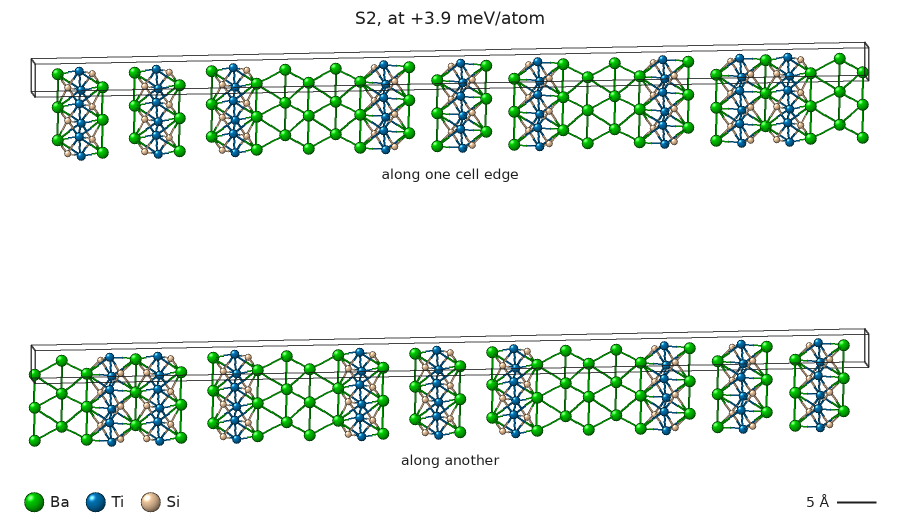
S2, at +3.9 meV/atom, seen along one cell edge (above) and along another (below), with its smallest cell outlined.

S3, with 20 atoms in the cell that was calculated:
Cm; a 6.055, b 6.054, c 36.248, α 90.0, β 90.0, γ 90.0
Ba 2a 0.431 0.000 0.346
Ba 2a 0.431 0.000 0.611
Ba 2a 0.929 0.000 0.248
Ba 2a 0.429 0.000 0.886
Ba 2a 0.931 0.000 0.443
Ba 2a 0.928 0.000 0.984
Ba 2a 0.429 0.000 0.081
Ba 2a 0.930 0.000 0.719
Ti 4b 0.681 0.250 0.527
Ti 4b 0.680 0.750 0.803
Ti 4b 0.679 0.250 0.165
Si 2a 0.430 0.000 0.762
Si 2a 0.929 0.000 0.124
Si 2a 0.930 0.000 0.843
Si 2a 0.429 0.000 0.205
Si 2a 0.431 0.000 0.486
Si 2a 0.931 0.000 0.567
Ba has 12 or 16 neighbours at 3.40–4.95 Å (uncounted ones from 4.50); Ti has 12 neighbours at 2.59–3.73 Å; Si has 8 neighbours at 2.59–3.42 Å.
Volume 33.22 Å³/atom. Energy +5.3 meV/atom.

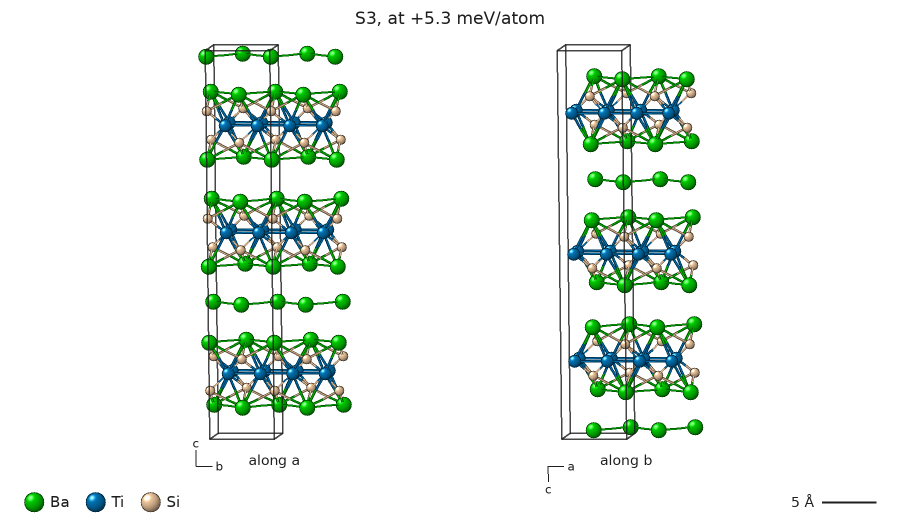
S3, at +5.3 meV/atom, seen along a (left) and along b (right), with its conventional cell outlined.

S4, with 60 atoms in the cell that was calculated:
P1; a 4.290, b 4.290, c 107.996, α 90.0, β 90.0, γ 90.0
Ba 0.844 0.401 0.287
Ba 0.850 0.399 0.106
Ba 0.846 0.397 0.199
Ba 0.349 0.899 0.049
Ba 0.349 0.899 0.163
Ba 0.846 0.402 0.437
Ba 0.345 0.897 0.255
Ba 0.364 0.890 0.650
Ba 0.863 0.388 0.680
Ba 0.350 0.898 0.469
Ba 0.365 0.890 0.562
Ba 0.844 0.404 0.349
Ba 0.851 0.397 0.525
Ba 0.343 0.901 0.317
Ba 0.865 0.389 0.618
Ba 0.343 0.904 0.404
Ba 0.851 0.398 0.017
Ba 0.865 0.386 0.835
Ba 0.855 0.396 0.928
Ba 0.865 0.386 0.743
Ba 0.364 0.886 0.891
Ba 0.364 0.887 0.711
Ba 0.354 0.896 0.984
Ba 0.366 0.885 0.799
Ti 0.349 0.399 0.135
Ti 0.849 0.899 0.135
Ti 0.349 0.399 0.077
Ti 0.846 0.897 0.227
Ti 0.346 0.397 0.227
Ti 0.849 0.899 0.077
Ti 0.850 0.897 0.497
Ti 0.350 0.397 0.497
Ti 0.844 0.904 0.376
Ti 0.365 0.390 0.590
Ti 0.865 0.890 0.590
Ti 0.344 0.404 0.376
Ti 0.365 0.386 0.863
Ti 0.865 0.886 0.863
Ti 0.866 0.885 0.771
Ti 0.855 0.896 0.956
Ti 0.354 0.396 0.956
Ti 0.366 0.385 0.771
Si 0.349 0.899 0.090
Si 0.846 0.397 0.241
Si 0.849 0.399 0.064
Si 0.346 0.897 0.213
Si 0.849 0.399 0.148
Si 0.349 0.899 0.121
Si 0.844 0.404 0.390
Si 0.365 0.889 0.603
Si 0.344 0.904 0.363
Si 0.865 0.390 0.576
Si 0.350 0.897 0.511
Si 0.850 0.397 0.484
Si 0.866 0.385 0.784
Si 0.854 0.396 0.970
Si 0.366 0.885 0.757
Si 0.355 0.896 0.942
Si 0.865 0.385 0.877
Si 0.365 0.885 0.850
Ba has 12 to 20 neighbours at 3.40–4.99 Å (uncounted ones from 4.43); Ti has 12 neighbours at 2.57–3.77 Å; Si has 8 neighbours at 2.57–3.47 Å (uncounted ones from 3.36, among them Si).
Volume 33.13 Å³/atom. Energy +5.7 meV/atom.

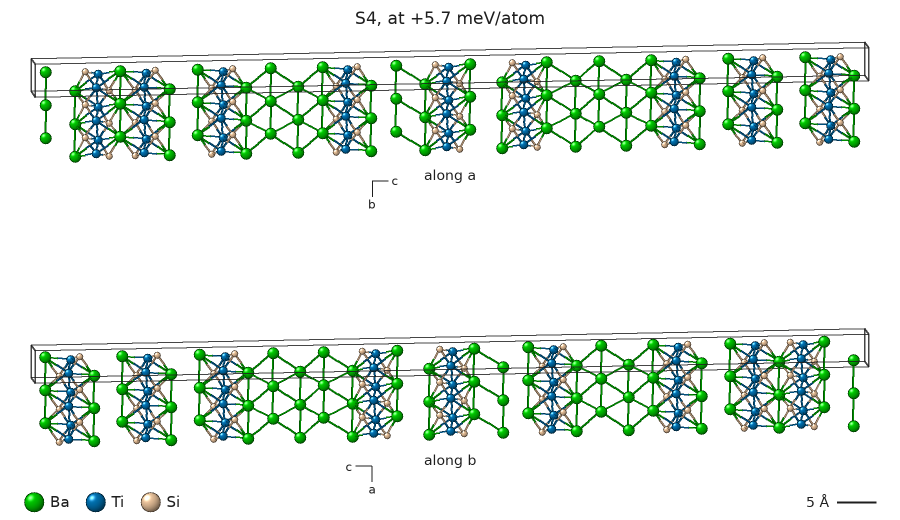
S4, at +5.7 meV/atom, seen along a (above) and along b (below), with its conventional cell outlined.

S5, with 40 atoms in the cell that was calculated:
P1; a 4.295, b 4.295, c 71.708, α 90.0, β 90.0, γ 90.0
Ba 0.089 0.408 0.465
Ba 0.086 0.412 0.193
Ba 0.088 0.410 0.332
Ba 0.090 0.406 0.055
Ba 0.585 0.912 0.278
Ba 0.593 0.902 0.007
Ba 0.588 0.909 0.417
Ba 0.590 0.907 0.139
Ba 0.095 0.400 0.961
Ba 0.596 0.901 0.743
Ba 0.097 0.400 0.828
Ba 0.592 0.905 0.604
Ba 0.589 0.908 0.510
Ba 0.090 0.407 0.556
Ba 0.597 0.900 0.913
Ba 0.092 0.404 0.688
Ti 0.085 0.912 0.236
Ti 0.585 0.412 0.236
Ti 0.590 0.406 0.097
Ti 0.588 0.410 0.375
Ti 0.088 0.909 0.375
Ti 0.090 0.907 0.097
Ti 0.597 0.400 0.785
Ti 0.096 0.900 0.785
Ti 0.092 0.905 0.646
Ti 0.597 0.400 0.871
Ti 0.097 0.900 0.871
Ti 0.592 0.405 0.646
Si 0.090 0.407 0.117
Si 0.088 0.409 0.395
Si 0.590 0.906 0.076
Si 0.588 0.910 0.354
Si 0.085 0.412 0.256
Si 0.585 0.912 0.215
Si 0.592 0.905 0.666
Si 0.097 0.400 0.892
Si 0.092 0.405 0.625
Si 0.597 0.900 0.852
Si 0.596 0.900 0.805
Si 0.096 0.400 0.765
Ba has 12 to 20 neighbours at 3.40–4.99 Å (uncounted ones from 4.40); Ti has 12 neighbours at 2.57–3.77 Å; Si has 8 neighbours at 2.57–3.47 Å (uncounted ones from 3.36, among them Si).
Volume 33.07 Å³/atom. Energy +5.7 meV/atom.

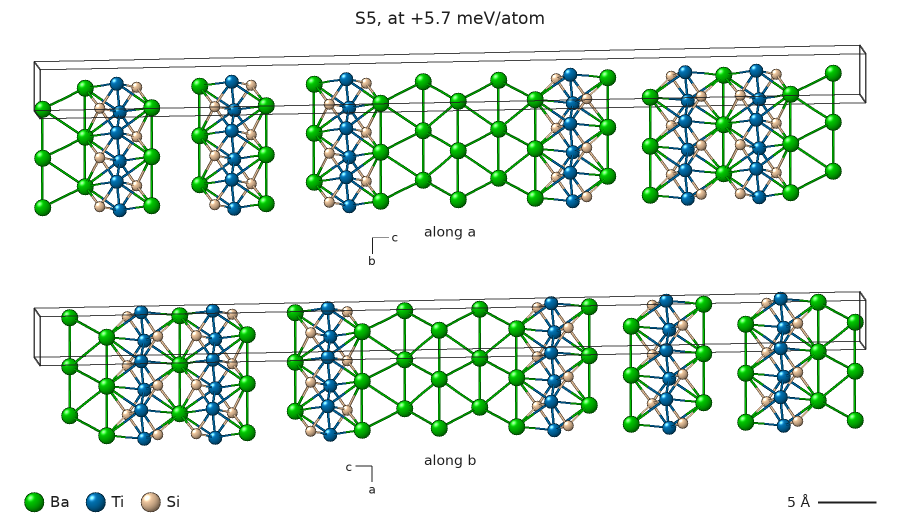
S5, at +5.7 meV/atom, seen along a (above) and along b (below), with its conventional cell outlined.

S6, with 60 atoms in the cell that was calculated:
P1; a 4.291, b 4.291, c 107.791, α 90.0, β 90.0, γ 90.0
Ba 0.420 0.112 0.707
Ba 0.424 0.114 0.888
Ba 0.419 0.114 0.795
Ba 0.924 0.614 0.945
Ba 0.923 0.614 0.831
Ba 0.429 0.107 0.556
Ba 0.919 0.613 0.739
Ba 0.930 0.605 0.343
Ba 0.924 0.611 0.099
Ba 0.931 0.605 0.523
Ba 0.933 0.603 0.431
Ba 0.426 0.110 0.645
Ba 0.431 0.105 0.467
Ba 0.923 0.611 0.677
Ba 0.432 0.103 0.375
Ba 0.926 0.609 0.589
Ba 0.425 0.113 0.978
Ba 0.922 0.610 0.188
Ba 0.426 0.113 0.066
Ba 0.925 0.608 0.280
Ba 0.422 0.110 0.132
Ba 0.428 0.106 0.312
Ba 0.926 0.613 0.010
Ba 0.424 0.108 0.224
Ti 0.923 0.114 0.860
Ti 0.423 0.614 0.860
Ti 0.924 0.114 0.917
Ti 0.419 0.614 0.767
Ti 0.919 0.114 0.767
Ti 0.424 0.614 0.917
Ti 0.431 0.605 0.495
Ti 0.931 0.105 0.495
Ti 0.426 0.609 0.617
Ti 0.933 0.103 0.403
Ti 0.433 0.603 0.403
Ti 0.926 0.109 0.617
Ti 0.422 0.610 0.160
Ti 0.922 0.110 0.160
Ti 0.925 0.108 0.252
Ti 0.426 0.613 0.038
Ti 0.926 0.113 0.038
Ti 0.425 0.608 0.252
Si 0.924 0.614 0.904
Si 0.419 0.113 0.753
Si 0.424 0.114 0.931
Si 0.919 0.614 0.780
Si 0.423 0.114 0.846
Si 0.924 0.614 0.873
Si 0.426 0.109 0.603
Si 0.932 0.603 0.389
Si 0.926 0.610 0.630
Si 0.433 0.103 0.416
Si 0.931 0.605 0.482
Si 0.431 0.105 0.509
Si 0.925 0.608 0.239
Si 0.426 0.113 0.025
Si 0.425 0.108 0.266
Si 0.926 0.613 0.052
Si 0.922 0.610 0.146
Si 0.422 0.110 0.173
Ba has 12 to 20 neighbours at 3.40–4.97 Å (uncounted ones from 4.42); Ti has 12 neighbours at 2.57–3.77 Å; Si has 8 neighbours at 2.57–3.47 Å (uncounted ones from 3.35, among them Si).
Volume 33.09 Å³/atom. Energy +7.3 meV/atom.

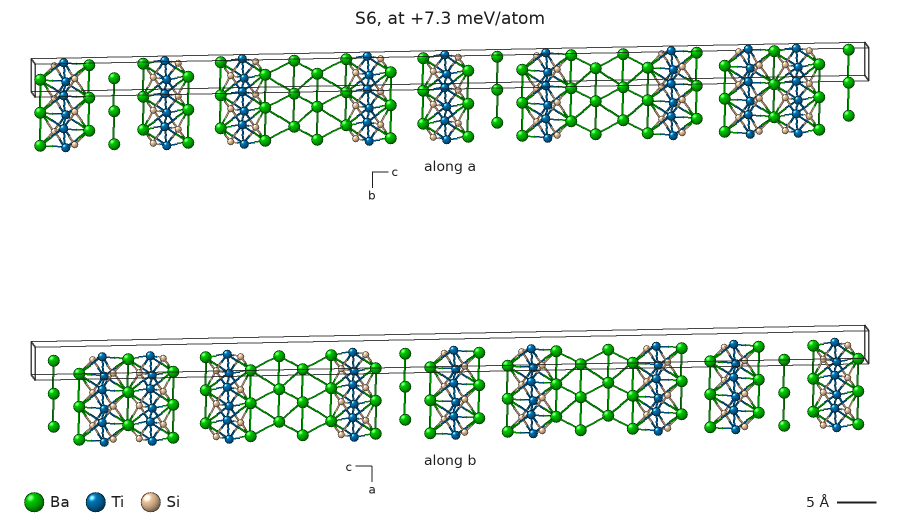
S6, at +7.3 meV/atom, seen along a (above) and along b (below), with its conventional cell outlined.

S7, with 60 atoms in the cell that was calculated:
P1; a 4.300, b 4.300, c 107.223, α 90.0, β 90.0, γ 90.0
Ba 0.359 0.108 0.704
Ba 0.368 0.120 0.886
Ba 0.365 0.113 0.793
Ba 0.868 0.620 0.943
Ba 0.868 0.619 0.829
Ba 0.366 0.118 0.975
Ba 0.864 0.612 0.737
Ba 0.858 0.610 0.338
Ba 0.360 0.110 0.307
Ba 0.354 0.104 0.549
Ba 0.355 0.108 0.457
Ba 0.353 0.103 0.642
Ba 0.854 0.604 0.493
Ba 0.856 0.606 0.674
Ba 0.855 0.608 0.400
Ba 0.852 0.603 0.586
Ba 0.865 0.616 0.006
Ba 0.365 0.113 0.152
Ba 0.864 0.614 0.095
Ba 0.363 0.111 0.245
Ba 0.357 0.110 0.368
Ba 0.861 0.610 0.277
Ba 0.364 0.114 0.038
Ba 0.863 0.611 0.188
Ti 0.868 0.120 0.858
Ti 0.368 0.620 0.858
Ti 0.868 0.120 0.915
Ti 0.364 0.612 0.764
Ti 0.864 0.112 0.764
Ti 0.368 0.620 0.915
Ti 0.854 0.104 0.521
Ti 0.354 0.604 0.521
Ti 0.352 0.603 0.614
Ti 0.355 0.608 0.428
Ti 0.855 0.108 0.428
Ti 0.852 0.103 0.614
Ti 0.865 0.114 0.123
Ti 0.365 0.614 0.123
Ti 0.363 0.611 0.217
Ti 0.864 0.114 0.066
Ti 0.364 0.614 0.066
Ti 0.863 0.111 0.217
Si 0.868 0.620 0.902
Si 0.364 0.112 0.751
Si 0.368 0.120 0.929
Si 0.864 0.612 0.778
Si 0.368 0.119 0.844
Si 0.868 0.620 0.871
Si 0.352 0.103 0.600
Si 0.355 0.108 0.415
Si 0.852 0.603 0.628
Si 0.855 0.608 0.442
Si 0.354 0.104 0.508
Si 0.854 0.604 0.535
Si 0.363 0.111 0.203
Si 0.864 0.614 0.052
Si 0.863 0.611 0.230
Si 0.364 0.114 0.079
Si 0.365 0.114 0.110
Si 0.865 0.614 0.137
Ba has 12 to 20 neighbours at 3.40–4.99 Å (uncounted ones from 4.40); Ti has 12 neighbours at 2.57–3.77 Å; Si has 8 neighbours at 2.57–3.48 Å (uncounted ones from 3.36, among them Si).
Volume 33.04 Å³/atom. Energy +7.6 meV/atom.

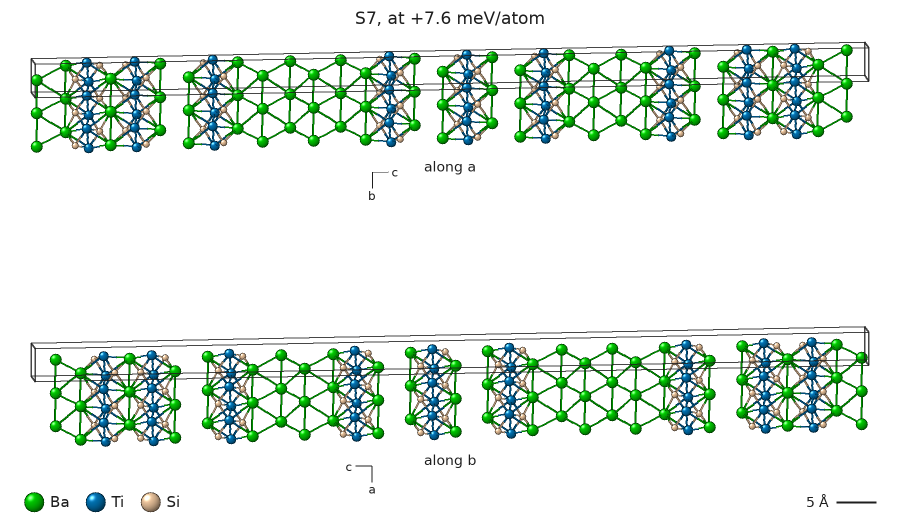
S7, at +7.6 meV/atom, seen along a (above) and along b (below), with its conventional cell outlined.

S8, with 60 atoms in the cell that was calculated:
P1; a 4.299, b 4.299, c 107.403, α 90.0, β 90.0, γ 90.0
Ba 0.354 0.885 0.704
Ba 0.371 0.896 0.124
Ba 0.370 0.899 0.218
Ba 0.871 0.396 0.068
Ba 0.870 0.396 0.181
Ba 0.370 0.894 0.035
Ba 0.869 0.398 0.274
Ba 0.352 0.885 0.643
Ba 0.852 0.385 0.674
Ba 0.858 0.382 0.432
Ba 0.854 0.384 0.525
Ba 0.865 0.393 0.339
Ba 0.357 0.882 0.488
Ba 0.366 0.897 0.307
Ba 0.353 0.884 0.581
Ba 0.364 0.891 0.396
Ba 0.868 0.394 0.005
Ba 0.366 0.891 0.860
Ba 0.866 0.392 0.916
Ba 0.356 0.882 0.767
Ba 0.852 0.385 0.613
Ba 0.855 0.384 0.735
Ba 0.366 0.892 0.973
Ba 0.856 0.382 0.823
Ti 0.870 0.896 0.153
Ti 0.371 0.396 0.153
Ti 0.871 0.896 0.095
Ti 0.370 0.399 0.246
Ti 0.870 0.899 0.246
Ti 0.371 0.396 0.095
Ti 0.358 0.382 0.460
Ti 0.858 0.882 0.460
Ti 0.864 0.892 0.367
Ti 0.854 0.884 0.553
Ti 0.354 0.384 0.553
Ti 0.364 0.392 0.367
Ti 0.866 0.892 0.888
Ti 0.366 0.392 0.888
Ti 0.356 0.382 0.795
Ti 0.866 0.892 0.945
Ti 0.366 0.392 0.945
Ti 0.856 0.882 0.795
Si 0.871 0.396 0.109
Si 0.370 0.899 0.260
Si 0.371 0.896 0.082
Si 0.870 0.399 0.232
Si 0.370 0.896 0.167
Si 0.871 0.396 0.140
Si 0.864 0.392 0.381
Si 0.853 0.384 0.566
Si 0.365 0.892 0.354
Si 0.354 0.884 0.539
Si 0.858 0.382 0.474
Si 0.358 0.882 0.447
Si 0.356 0.882 0.808
Si 0.865 0.392 0.959
Si 0.856 0.382 0.781
Si 0.366 0.892 0.932
Si 0.366 0.892 0.901
Si 0.866 0.392 0.874
Ba has 12 to 20 neighbours at 3.40–4.99 Å (uncounted ones from 4.40); Ti has 12 neighbours at 2.57–3.77 Å; Si has 8 neighbours at 2.57–3.47 Å (uncounted ones from 3.35, among them Si).
Volume 33.09 Å³/atom. Energy +7.8 meV/atom.

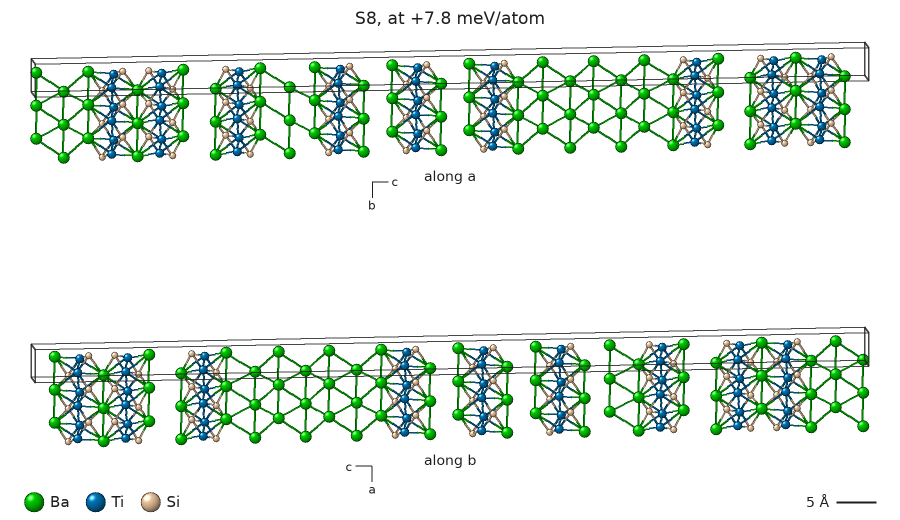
S8, at +7.8 meV/atom, seen along a (above) and along b (below), with its conventional cell outlined.

S9, with 20 atoms in the cell that was calculated:
Cm; a 6.093, b 6.094, c 35.498, α 90.0, β 90.0, γ 90.0
Ba 2a 0.035 0.000 0.930
Ba 2a 0.038 0.000 0.381
Ba 2a 0.036 0.000 0.664
Ba 2a 0.538 0.000 0.211
Ba 2a 0.538 0.000 0.553
Ba 2a 0.536 0.000 0.022
Ba 2a 0.535 0.000 0.833
Ba 2a 0.036 0.000 0.113
Ti 4b 0.288 0.250 0.468
Ti 4b 0.288 0.250 0.294
Ti 4b 0.285 0.749 0.749
Si 2a 0.538 0.000 0.334
Si 2a 0.036 0.000 0.790
Si 2a 0.038 0.000 0.253
Si 2a 0.535 0.000 0.708
Si 2a 0.038 0.000 0.509
Si 2a 0.538 0.000 0.428
Ba has 12 to 20 neighbours at 3.40–4.99 Å (uncounted ones from 4.39); Ti has 12 neighbours at 2.57–3.76 Å; Si has 8 neighbours at 2.57–3.48 Å (uncounted ones from 3.35, among them Si).
Volume 32.95 Å³/atom. Energy +11.2 meV/atom.

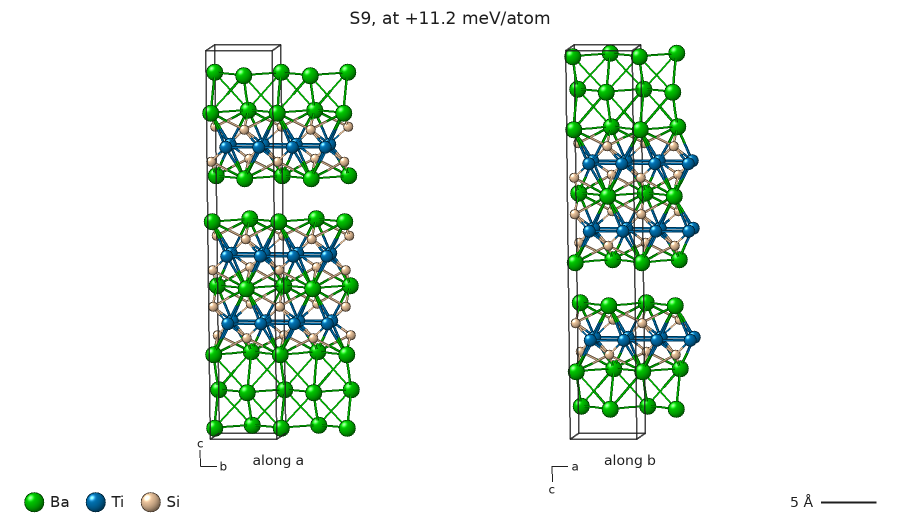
S9, at +11.2 meV/atom, seen along a (left) and along b (right), with its conventional cell outlined.

S10, with 60 atoms in the cell that was calculated:
Pm; a 4.301, b 4.301, c 107.001, α 90.0, β 90.0, γ 90.0
Ba 1b 0.567 0.500 0.276
Ba 1a 0.068 0.000 0.129
Ba 1b 0.568 0.500 0.187
Ba 1b 0.567 0.500 0.072
Ba 1b 0.569 0.500 0.917
Ba 1b 0.564 0.500 0.427
Ba 1a 0.068 0.000 0.243
Ba 1a 0.063 0.000 0.642
Ba 1b 0.564 0.500 0.672
Ba 1a 0.063 0.000 0.460
Ba 1a 0.060 0.000 0.553
Ba 1b 0.565 0.500 0.338
Ba 1b 0.563 0.500 0.517
Ba 1a 0.066 0.000 0.306
Ba 1b 0.561 0.500 0.609
Ba 1a 0.064 0.000 0.394
Ba 1a 0.067 0.000 0.039
Ba 1b 0.569 0.500 0.828
Ba 1a 0.068 0.000 0.950
Ba 1b 0.565 0.500 0.735
Ba 1a 0.069 0.000 0.884
Ba 1a 0.065 0.000 0.703
Ba 1b 0.568 0.500 0.006
Ba 1a 0.066 0.000 0.791
Ti 1a 0.568 0.000 0.158
Ti 1b 0.068 0.500 0.158
Ti 1a 0.567 0.000 0.100
Ti 1a 0.568 0.000 0.216
Ti 1b 0.068 0.500 0.216
Ti 1b 0.067 0.500 0.100
Ti 1a 0.563 0.000 0.488
Ti 1b 0.063 0.500 0.488
Ti 1a 0.564 0.000 0.366
Ti 1b 0.060 0.500 0.581
Ti 1a 0.560 0.000 0.581
Ti 1b 0.064 0.500 0.366
Ti 1b 0.069 0.500 0.856
Ti 1a 0.569 0.000 0.856
Ti 1a 0.565 0.000 0.763
Ti 1b 0.068 0.500 0.978
Ti 1a 0.568 0.000 0.978
Ti 1b 0.065 0.500 0.763
Si 1b 0.568 0.500 0.113
Si 1b 0.569 0.500 0.229
Si 1a 0.067 0.000 0.086
Si 1a 0.068 0.000 0.202
Si 1a 0.068 0.000 0.171
Si 1b 0.568 0.500 0.144
Si 1b 0.565 0.500 0.380
Si 1a 0.060 0.000 0.595
Si 1a 0.064 0.000 0.353
Si 1b 0.560 0.500 0.568
Si 1a 0.063 0.000 0.502
Si 1b 0.563 0.500 0.475
Si 1b 0.565 0.500 0.776
Si 1a 0.068 0.000 0.992
Si 1a 0.065 0.000 0.749
Si 1b 0.568 0.500 0.964
Si 1b 0.569 0.500 0.870
Si 1a 0.069 0.000 0.842
Ba has 12 to 20 neighbours at 3.40–4.96 Å (uncounted ones from 4.39); Ti has 12 neighbours at 2.57–3.77 Å; Si has 8 neighbours at 2.57–3.48 Å (uncounted ones from 3.36, among them Si).
Volume 32.98 Å³/atom. Energy +11.3 meV/atom.

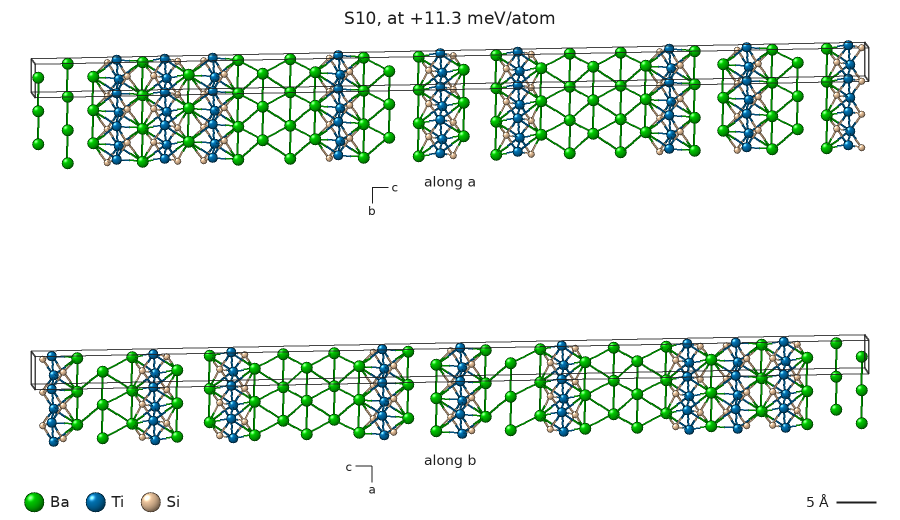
S10, at +11.3 meV/atom, seen along a (above) and along b (below), with its conventional cell outlined.

S11, with 60 atoms in the cell that was calculated:
Cm; a 6.048, b 6.048, c 108.070, α 90.0, β 91.6, γ 90.0
Ba 2a 0.171 0.000 0.697
Ba 2a 0.256 0.000 0.879
Ba 2a 0.213 0.000 0.786
Ba 2a 0.784 0.000 0.935
Ba 2a 0.728 0.000 0.822
Ba 2a 0.302 0.000 0.968
Ba 2a 0.685 0.000 0.729
Ba 2a 0.004 0.000 0.361
Ba 2a 0.487 0.000 0.331
Ba 2a 0.095 0.000 0.542
Ba 2a 0.046 0.000 0.450
Ba 2a 0.141 0.000 0.635
Ba 2a 0.567 0.000 0.486
Ba 2a 0.657 0.000 0.667
Ba 2a 0.519 0.000 0.393
Ba 2a 0.614 0.000 0.579
Ba 2a 0.818 0.000 0.998
Ba 2a 0.411 0.000 0.176
Ba 2a 0.364 0.000 0.086
Ba 2a 0.457 0.000 0.269
Ba 2a 0.883 0.000 0.120
Ba 2a 0.972 0.000 0.301
Ba 2a 0.335 0.000 0.029
Ba 2a 0.929 0.000 0.212
Ti 4b 0.492 0.250 0.850
Ti 4b 0.520 0.250 0.908
Ti 4b 0.449 0.750 0.757
Ti 4b 0.331 0.250 0.514
Ti 4b 0.377 0.750 0.607
Ti 4b 0.282 0.750 0.421
Ti 4b 0.647 0.250 0.148
Ti 4b 0.693 0.750 0.241
Ti 4b 0.600 0.250 0.057
Si 2a 0.764 0.000 0.894
Si 2a 0.192 0.000 0.744
Si 2a 0.277 0.000 0.921
Si 2a 0.706 0.000 0.771
Si 2a 0.235 0.000 0.836
Si 2a 0.748 0.000 0.863
Si 2a 0.121 0.000 0.593
Si 2a 0.026 0.000 0.408
Si 2a 0.634 0.000 0.621
Si 2a 0.539 0.000 0.435
Si 2a 0.074 0.000 0.501
Si 2a 0.588 0.000 0.528
Si 2a 0.436 0.000 0.227
Si 2a 0.842 0.000 0.043
Si 2a 0.950 0.000 0.254
Si 2a 0.857 0.000 0.072
Si 2a 0.390 0.000 0.134
Si 2a 0.904 0.000 0.162
Ba has 12 to 20 neighbours at 3.35–4.97 Å (uncounted ones from 4.43); Ti has 12 neighbours at 2.57–3.78 Å; Si has 8 neighbours at 2.57–3.46 Å (uncounted ones from 3.23, among them Si).
Volume 32.93 Å³/atom. Energy +11.5 meV/atom.

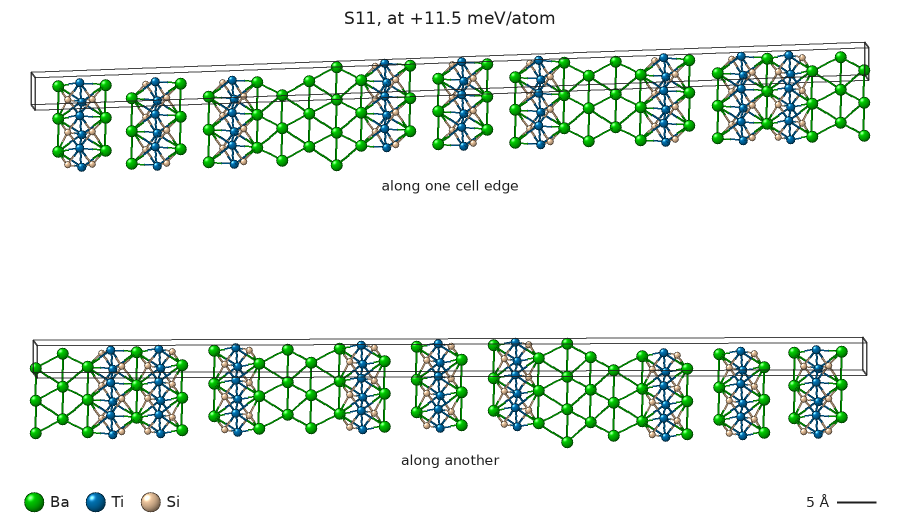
S11, at +11.5 meV/atom, seen along one cell edge (above) and along another (below), with its smallest cell outlined.

S12, with 60 atoms in the cell that was calculated:
P1; a 7.472, b 12.923, c 20.374, α 84.0, β 79.5, γ 90.0
Ba 0.525 0.056 0.601
Ba 0.029 0.455 0.579
Ba 0.645 0.585 0.356
Ba 0.226 0.367 0.197
Ba 0.027 0.148 0.582
Ba 0.063 0.836 0.376
Ba 0.944 0.273 0.761
Ba 0.734 0.527 0.178
Ba 0.524 0.544 0.602
Ba 0.129 0.492 0.375
Ba 0.433 0.772 0.761
Ba 0.232 0.704 0.173
Ba 0.435 0.422 0.781
Ba 0.604 0.320 0.479
Ba 0.929 0.603 0.779
Ba 0.718 0.868 0.196
Ba 0.130 0.185 0.378
Ba 0.649 0.097 0.355
Ba 0.428 0.113 0.779
Ba 0.230 0.037 0.179
Ba 0.539 0.820 0.479
Ba 0.961 0.804 0.582
Ba 0.923 0.936 0.784
Ba 0.731 0.218 0.176
Ti 0.224 0.282 0.934
Ti 0.937 0.358 0.022
Ti 0.303 0.394 0.034
Ti 0.609 0.411 0.933
Ti 0.437 0.601 0.023
Ti 0.831 0.570 0.978
Ti 0.225 0.539 0.933
Ti 0.051 0.729 0.023
Ti 0.358 0.747 0.922
Ti 0.724 0.782 0.934
Ti 0.436 0.858 0.023
Ti 0.802 0.894 0.035
Ti 0.108 0.911 0.934
Ti 0.935 0.102 0.024
Ti 0.329 0.070 0.980
Ti 0.723 0.039 0.935
Ti 0.552 0.229 0.024
Ti 0.858 0.246 0.923
Si 0.084 0.537 0.060
Si 0.990 0.427 0.895
Si 0.508 0.348 0.314
Si 0.614 0.420 0.060
Si 0.547 0.220 0.898
Si 0.663 0.292 0.645
Si 0.112 0.919 0.062
Si 0.048 0.721 0.895
Si 0.344 0.293 0.642
Si 0.673 0.712 0.062
Si 0.577 0.604 0.895
Si 0.829 0.348 0.313
Si 0.171 0.214 0.062
Si 0.077 0.103 0.897
Si 0.847 0.633 0.479
Si 0.583 0.036 0.062
Si 0.487 0.928 0.896
Si 0.849 0.007 0.479
Ba has 5 to 15 neighbours at 3.17–4.85 Å (uncounted ones from 3.42); Ti has 10 to 14 neighbours at 2.50–4.00 Å (uncounted ones from 3.32); Si has 7 to 9 neighbours at 2.39–3.61 Å (uncounted ones from 3.62).
Volume 32.06 Å³/atom. Energy +12.7 meV/atom.

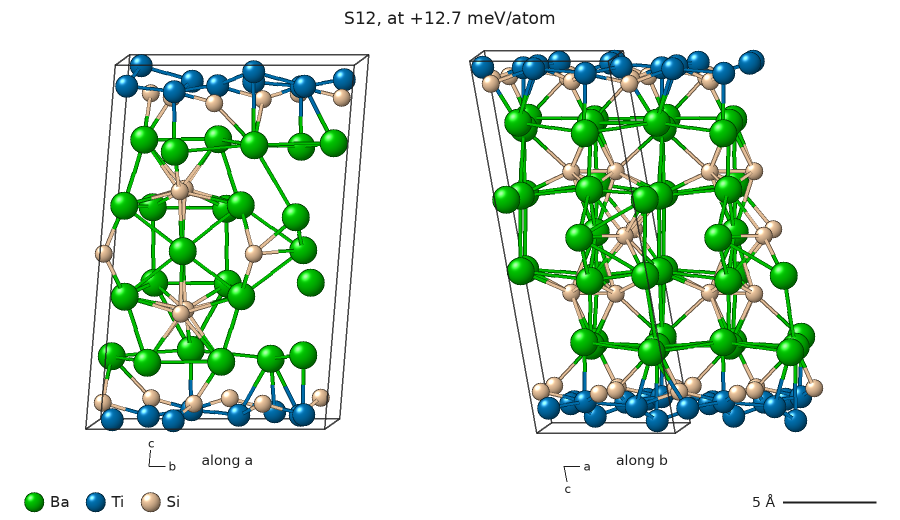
S12, at +12.7 meV/atom, seen along a (left) and along b (right), with its conventional cell outlined.

S13, with 60 atoms in the cell that was calculated:
P1; a 7.547, b 12.755, c 19.960, α 76.0, β 84.7, γ 89.5
Ba 0.137 0.095 0.028
Ba 0.298 0.683 0.875
Ba 0.657 0.753 0.286
Ba 0.563 0.593 0.666
Ba 0.788 0.846 0.084
Ba 0.814 0.857 0.890
Ba 0.364 0.568 0.239
Ba 0.058 0.764 0.665
Ba 0.834 0.528 0.877
Ba 0.283 0.799 0.055
Ba 0.407 0.013 0.209
Ba 0.057 0.423 0.682
Ba 0.572 0.532 0.059
Ba 0.821 0.185 0.866
Ba 0.169 0.262 0.276
Ba 0.061 0.096 0.663
Ba 0.080 0.397 0.065
Ba 0.342 0.354 0.868
Ba 0.878 0.065 0.233
Ba 0.558 0.262 0.662
Ba 0.341 0.026 0.854
Ba 0.612 0.233 0.056
Ba 0.907 0.553 0.199
Ba 0.565 0.920 0.680
Ti 0.593 0.667 0.471
Ti 0.972 0.595 0.529
Ti 0.239 0.648 0.419
Ti 0.124 0.866 0.334
Ti 0.105 0.831 0.477
Ti 0.237 0.406 0.412
Ti 0.469 0.857 0.524
Ti 0.348 0.476 0.527
Ti 0.363 0.029 0.402
Ti 0.100 0.168 0.466
Ti 0.479 0.096 0.523
Ti 0.745 0.150 0.414
Ti 0.638 0.371 0.331
Ti 0.608 0.332 0.474
Ti 0.735 0.906 0.413
Ti 0.975 0.358 0.522
Ti 0.849 0.978 0.525
Ti 0.859 0.526 0.406
Si 0.551 0.027 0.989
Si 0.284 0.666 0.547
Si 0.907 0.726 0.413
Si 0.093 0.823 0.211
Si 0.784 0.774 0.539
Si 0.414 0.833 0.397
Si 0.051 0.674 0.314
Si 0.200 0.977 0.538
Si 0.517 0.526 0.396
Si 0.973 0.648 0.007
Si 0.789 0.169 0.542
Si 0.415 0.230 0.406
Si 0.631 0.334 0.205
Si 0.288 0.273 0.536
Si 0.921 0.333 0.396
Si 0.563 0.180 0.305
Si 0.698 0.475 0.540
Si 0.019 0.026 0.393
Ba has 7 to 16 neighbours at 3.11–5.02 Å (uncounted ones from 3.30); Ti has 10 to 14 neighbours at 2.54–4.05 Å (uncounted ones from 3.36); Si has 7 to 9 neighbours at 2.41–3.83 Å (uncounted ones from 2.82).
Volume 30.93 Å³/atom. Energy +13.0 meV/atom.

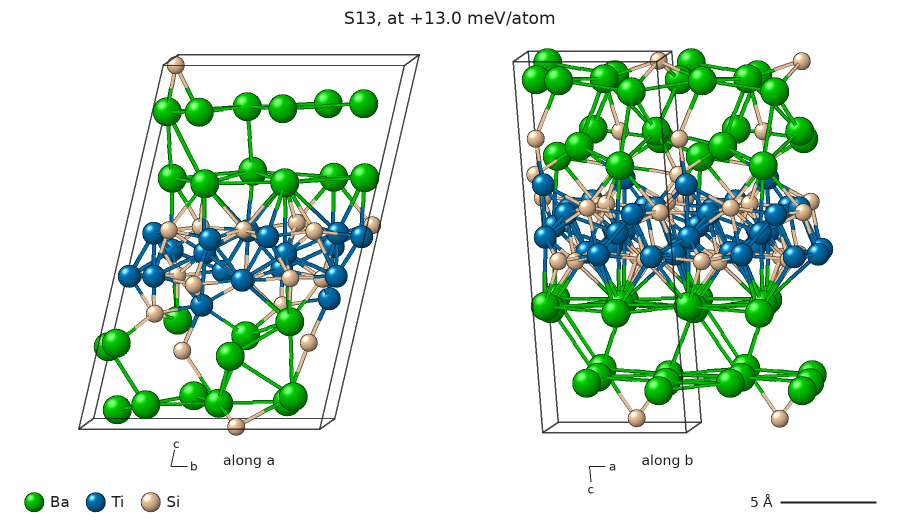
S13, at +13.0 meV/atom, seen along a (left) and along b (right), with its conventional cell outlined.

S14, with 60 atoms in the cell that was calculated:
P1; a 4.309, b 4.309, c 106.409, α 90.0, β 90.0, γ 90.0
Ba 0.620 0.146 0.281
Ba 0.108 0.634 0.894
Ba 0.600 0.133 0.771
Ba 0.610 0.135 0.951
Ba 0.606 0.134 0.837
Ba 0.113 0.638 0.983
Ba 0.099 0.633 0.715
Ba 0.619 0.147 0.342
Ba 0.120 0.647 0.312
Ba 0.107 0.639 0.556
Ba 0.115 0.643 0.462
Ba 0.097 0.633 0.649
Ba 0.608 0.139 0.499
Ba 0.598 0.133 0.682
Ba 0.615 0.144 0.406
Ba 0.597 0.133 0.592
Ba 0.615 0.139 0.014
Ba 0.119 0.642 0.161
Ba 0.616 0.142 0.103
Ba 0.620 0.143 0.218
Ba 0.118 0.645 0.373
Ba 0.121 0.645 0.250
Ba 0.114 0.641 0.046
Ba 0.105 0.634 0.804
Ti 0.107 0.134 0.865
Ti 0.607 0.634 0.865
Ti 0.109 0.135 0.923
Ti 0.100 0.133 0.743
Ti 0.600 0.633 0.743
Ti 0.609 0.635 0.923
Ti 0.107 0.139 0.527
Ti 0.607 0.639 0.527
Ti 0.597 0.633 0.621
Ti 0.615 0.643 0.434
Ti 0.115 0.143 0.434
Ti 0.097 0.133 0.621
Ti 0.117 0.142 0.132
Ti 0.617 0.642 0.132
Ti 0.120 0.142 0.190
Ti 0.115 0.142 0.074
Ti 0.615 0.642 0.074
Ti 0.620 0.643 0.190
Si 0.609 0.134 0.910
Si 0.599 0.133 0.729
Si 0.109 0.635 0.937
Si 0.100 0.633 0.756
Si 0.107 0.634 0.851
Si 0.607 0.134 0.878
Si 0.097 0.633 0.607
Si 0.115 0.643 0.420
Si 0.597 0.133 0.634
Si 0.615 0.143 0.447
Si 0.107 0.639 0.514
Si 0.607 0.139 0.541
Si 0.619 0.143 0.177
Si 0.615 0.142 0.060
Si 0.120 0.643 0.204
Si 0.115 0.642 0.087
Si 0.117 0.642 0.119
Si 0.618 0.142 0.145
Ba has 12 to 20 neighbours at 3.40–4.97 Å (uncounted ones from 4.37); Ti has 12 neighbours at 2.57–3.77 Å; Si has 8 neighbours at 2.57–3.49 Å (uncounted ones from 3.36, among them Si).
Volume 32.93 Å³/atom. Energy +13.3 meV/atom.

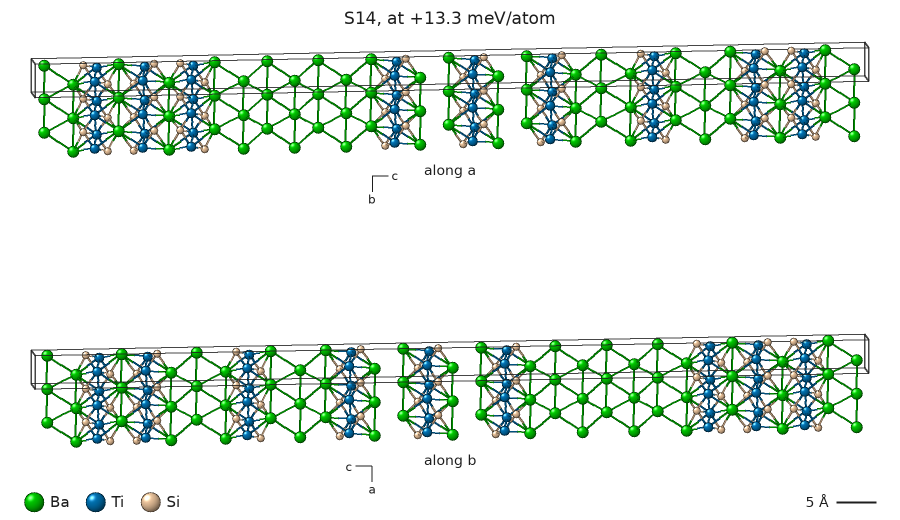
S14, at +13.3 meV/atom, seen along a (above) and along b (below), with its conventional cell outlined.

S15, with 60 atoms in the cell that was calculated:
Cm; a 6.051, b 6.051, c 107.988, α 90.0, β 91.6, γ 90.0
Ba 2a 0.218 0.000 0.285
Ba 2a 0.629 0.000 0.106
Ba 2a 0.174 0.000 0.197
Ba 2a 0.101 0.000 0.050
Ba 2a 0.657 0.000 0.162
Ba 2a 0.296 0.000 0.437
Ba 2a 0.702 0.000 0.253
Ba 2a 0.903 0.000 0.650
Ba 2a 0.418 0.000 0.681
Ba 2a 0.812 0.000 0.469
Ba 2a 0.859 0.000 0.562
Ba 2a 0.251 0.000 0.348
Ba 2a 0.340 0.000 0.526
Ba 2a 0.734 0.000 0.316
Ba 2a 0.387 0.000 0.618
Ba 2a 0.780 0.000 0.404
Ba 2a 0.582 0.000 0.017
Ba 2a 0.494 0.000 0.836
Ba 2a 0.537 0.000 0.928
Ba 2a 0.450 0.000 0.743
Ba 2a 0.022 0.000 0.892
Ba 2a 0.934 0.000 0.711
Ba 2a 0.065 0.000 0.985
Ba 2a 0.978 0.000 0.799
Ti 4b 0.393 0.750 0.134
Ti 4b 0.365 0.250 0.078
Ti 4b 0.438 0.250 0.225
Ti 4b 0.576 0.250 0.497
Ti 4b 0.515 0.250 0.376
Ti 4b 0.623 0.750 0.590
Ti 4b 0.258 0.250 0.864
Ti 4b 0.714 0.250 0.771
Ti 4b 0.301 0.750 0.957
Si 2a 0.122 0.000 0.092
Si 2a 0.194 0.000 0.239
Si 2a 0.608 0.000 0.065
Si 2a 0.681 0.000 0.212
Si 2a 0.150 0.000 0.149
Si 2a 0.135 0.000 0.119
Si 2a 0.272 0.000 0.389
Si 2a 0.880 0.000 0.604
Si 2a 0.759 0.000 0.362
Si 2a 0.366 0.000 0.577
Si 2a 0.833 0.000 0.511
Si 2a 0.319 0.000 0.484
Si 2a 0.470 0.000 0.785
Si 2a 0.557 0.000 0.970
Si 2a 0.957 0.000 0.757
Si 2a 0.044 0.000 0.943
Si 2a 0.515 0.000 0.878
Si 2a 0.001 0.000 0.850
Ba has 12 to 20 neighbours at 3.34–4.96 Å (uncounted ones from 4.45); Ti has 12 neighbours at 2.59–3.74 Å; Si has 8 neighbours at 2.59–3.42 Å (uncounted ones from 2.90, among them Si).
Volume 32.94 Å³/atom. Energy +14.4 meV/atom.

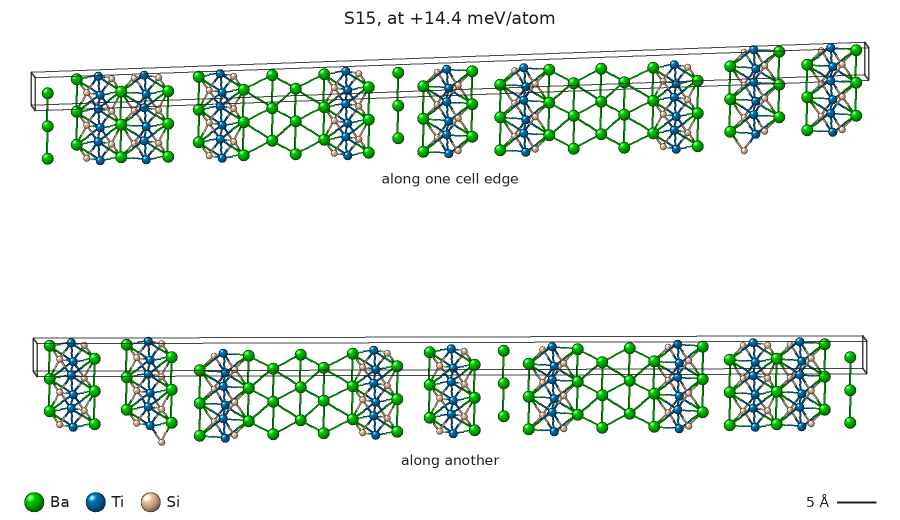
S15, at +14.4 meV/atom, seen along one cell edge (above) and along another (below), with its smallest cell outlined.

S16, with 60 atoms in the cell that was calculated:
P1; a 7.428, b 13.071, c 20.276, α 83.5, β 83.8, γ 89.9
Ba 0.324 0.967 0.597
Ba 0.825 0.349 0.586
Ba 0.388 0.538 0.375
Ba 0.156 0.265 0.195
Ba 0.825 0.056 0.588
Ba 0.390 0.946 0.373
Ba 0.270 0.672 0.763
Ba 0.648 0.433 0.178
Ba 0.323 0.438 0.598
Ba 0.887 0.405 0.377
Ba 0.770 0.172 0.766
Ba 0.652 0.103 0.173
Ba 0.762 0.834 0.789
Ba 0.352 0.222 0.481
Ba 0.264 0.012 0.781
Ba 0.631 0.765 0.192
Ba 0.883 0.080 0.377
Ba 0.892 0.740 0.382
Ba 0.764 0.501 0.783
Ba 0.142 0.934 0.178
Ba 0.829 0.706 0.592
Ba 0.352 0.718 0.513
Ba 0.267 0.323 0.783
Ba 0.142 0.602 0.174
Ti 0.589 0.678 0.935
Ti 0.318 0.755 0.023
Ti 0.686 0.792 0.033
Ti 0.977 0.810 0.935
Ti 0.821 0.997 0.026
Ti 0.204 0.968 0.981
Ti 0.587 0.940 0.935
Ti 0.432 0.127 0.026
Ti 0.722 0.144 0.928
Ti 0.090 0.181 0.937
Ti 0.820 0.258 0.025
Ti 0.186 0.292 0.036
Ti 0.472 0.309 0.937
Ti 0.321 0.499 0.024
Ti 0.705 0.468 0.980
Ti 0.089 0.437 0.935
Ti 0.936 0.627 0.023
Ti 0.223 0.645 0.923
Si 0.474 0.934 0.062
Si 0.346 0.826 0.897
Si 0.026 0.904 0.485
Si 0.002 0.816 0.062
Si 0.906 0.619 0.897
Si 0.466 0.193 0.649
Si 0.503 0.317 0.063
Si 0.406 0.120 0.900
Si 0.147 0.194 0.648
Si 0.061 0.112 0.063
Si 0.934 0.002 0.899
Si 0.689 0.544 0.487
Si 0.564 0.611 0.062
Si 0.434 0.500 0.898
Si 0.025 0.542 0.487
Si 0.975 0.436 0.061
Si 0.845 0.324 0.898
Si 0.689 0.902 0.486
Ba has 4 to 16 neighbours at 3.19–4.96 Å (uncounted ones from 3.45); Ti has 8 to 14 neighbours at 2.50–4.00 Å (uncounted ones from 2.81); Si has 7 to 9 neighbours at 2.37–3.61 Å (uncounted ones from 3.63).
Volume 32.41 Å³/atom. Energy +14.6 meV/atom.

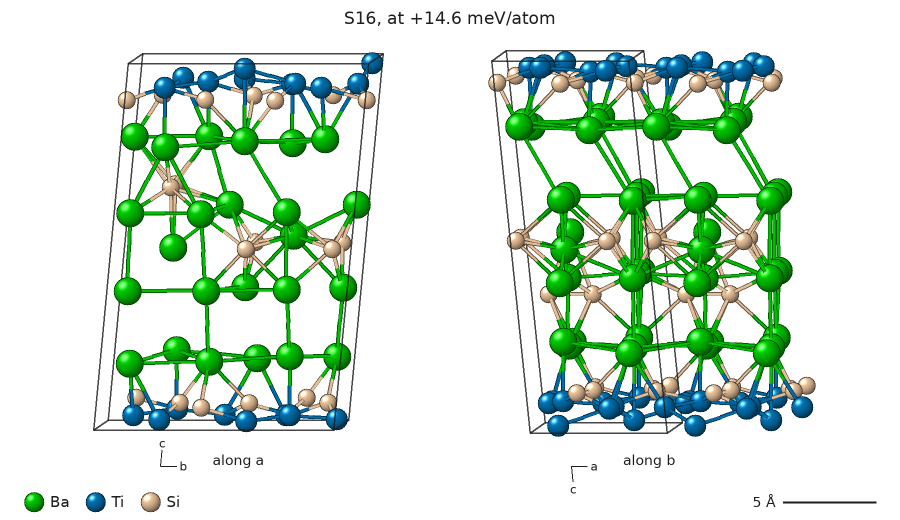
S16, at +14.6 meV/atom, seen along a (left) and along b (right), with its conventional cell outlined.

S17, with 30 atoms in the cell that was calculated:
P1; a 7.390, b 7.455, c 19.175, α 96.3, β 92.1, γ 118.7
Ba 0.030 0.227 0.054
Ba 0.682 0.880 0.875
Ba 0.875 0.683 0.278
Ba 0.996 0.825 0.666
Ba 0.849 0.667 0.073
Ba 0.051 0.576 0.882
Ba 0.764 0.163 0.233
Ba 0.322 0.487 0.665
Ba 0.367 0.259 0.872
Ba 0.431 0.067 0.052
Ba 0.357 0.637 0.201
Ba 0.668 0.168 0.683
Ti 0.923 0.725 0.467
Ti 0.386 0.092 0.526
Ti 0.579 0.299 0.414
Ti 0.230 0.315 0.329
Ti 0.272 0.407 0.475
Ti 0.815 0.045 0.411
Ti 0.618 0.846 0.522
Ti 0.876 0.347 0.526
Ti 0.317 0.783 0.402
Si 0.415 0.626 0.011
Si 0.626 0.494 0.545
Si 0.168 0.039 0.408
Si 0.218 0.116 0.202
Si 0.019 0.093 0.537
Si 0.566 0.637 0.393
Si 0.348 0.029 0.305
Si 0.229 0.710 0.539
Si 0.975 0.428 0.393
Ba has 6 to 16 neighbours at 3.15–4.80 Å (uncounted ones from 3.33); Ti has 10 to 14 neighbours at 2.55–3.95 Å (uncounted ones from 3.35); Si has 7 to 9 neighbours at 2.43–3.71 Å (uncounted ones from 2.82).
Volume 30.55 Å³/atom. Energy +14.9 meV/atom.

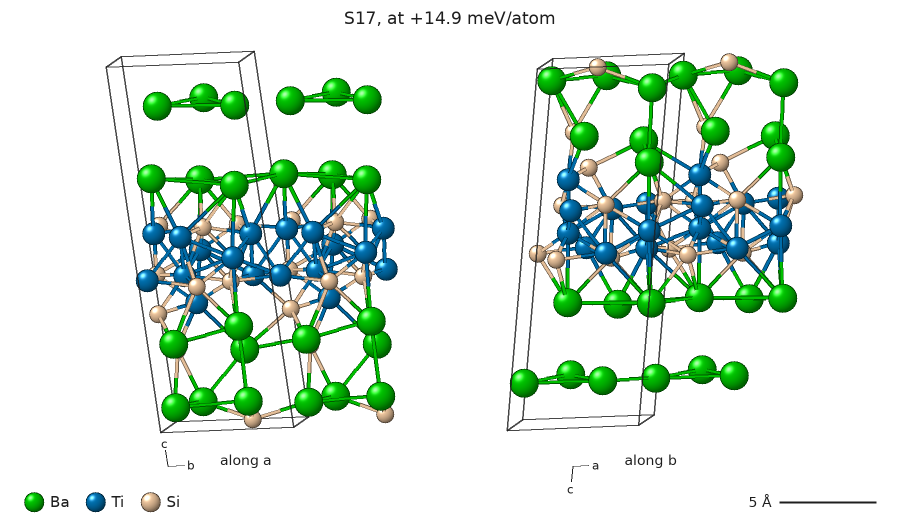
S17, at +14.9 meV/atom, seen along a (left) and along b (right), with its conventional cell outlined.

S18, with 30 atoms in the cell that was calculated:
P1; a 7.400, b 7.479, c 19.116, α 97.4, β 92.4, γ 119.0
Ba 0.910 0.129 0.065
Ba 0.737 0.647 0.886
Ba 0.857 0.697 0.281
Ba 0.998 0.868 0.676
Ba 0.062 0.736 0.069
Ba 0.115 0.335 0.889
Ba 0.732 0.165 0.238
Ba 0.323 0.527 0.675
Ba 0.487 0.306 0.069
Ba 0.420 0.957 0.887
Ba 0.342 0.645 0.214
Ba 0.667 0.206 0.692
Ti 0.913 0.750 0.475
Ti 0.379 0.122 0.534
Ti 0.567 0.324 0.422
Ti 0.212 0.329 0.336
Ti 0.263 0.434 0.482
Ti 0.802 0.067 0.417
Ti 0.611 0.874 0.530
Ti 0.869 0.377 0.534
Ti 0.304 0.805 0.410
Si 0.470 0.711 0.032
Si 0.621 0.525 0.554
Si 0.154 0.060 0.415
Si 0.206 0.135 0.210
Si 0.012 0.124 0.545
Si 0.552 0.658 0.399
Si 0.329 0.043 0.313
Si 0.224 0.741 0.548
Si 0.960 0.448 0.399
Ba has 7 to 16 neighbours at 3.14–4.78 Å (uncounted ones from 3.27); Ti has 10 to 14 neighbours at 2.56–3.95 Å (uncounted ones from 3.37); Si has 7 to 9 neighbours at 2.41–3.80 Å (uncounted ones from 2.80).
Volume 30.37 Å³/atom. Energy +15.0 meV/atom.

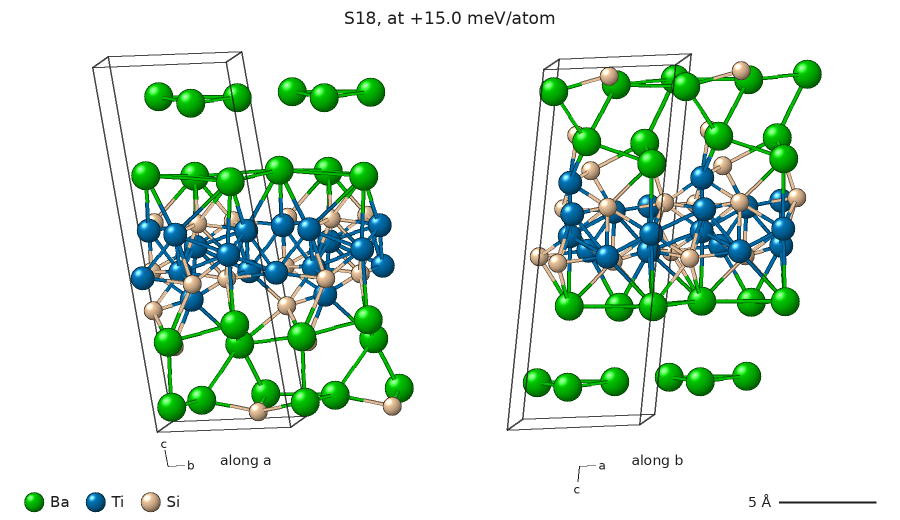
S18, at +15.0 meV/atom, seen along a (left) and along b (right), with its conventional cell outlined.

S19, with 60 atoms in the cell that was calculated:
P1; a 7.475, b 12.924, c 20.378, α 77.7, β 89.7, γ 89.9
Ba 0.535 0.973 0.603
Ba 0.022 0.378 0.583
Ba 0.534 0.544 0.355
Ba 0.036 0.356 0.196
Ba 0.028 0.075 0.579
Ba 0.962 0.793 0.374
Ba 0.537 0.320 0.768
Ba 0.534 0.519 0.177
Ba 0.524 0.467 0.596
Ba 0.028 0.447 0.377
Ba 0.040 0.833 0.769
Ba 0.028 0.697 0.172
Ba 0.039 0.494 0.782
Ba 0.554 0.257 0.479
Ba 0.538 0.663 0.775
Ba 0.525 0.856 0.197
Ba 0.029 0.141 0.376
Ba 0.538 0.059 0.354
Ba 0.037 0.164 0.772
Ba 0.030 0.029 0.178
Ba 0.486 0.765 0.474
Ba 0.956 0.724 0.580
Ba 0.540 0.007 0.781
Ba 0.530 0.210 0.175
Ti 0.907 0.315 0.933
Ti 0.663 0.377 0.022
Ti 0.034 0.410 0.033
Ti 0.291 0.445 0.932
Ti 0.165 0.617 0.023
Ti 0.535 0.596 0.977
Ti 0.907 0.572 0.932
Ti 0.773 0.747 0.023
Ti 0.035 0.781 0.926
Ti 0.409 0.817 0.934
Ti 0.164 0.878 0.023
Ti 0.533 0.909 0.036
Ti 0.789 0.944 0.934
Ti 0.663 0.118 0.024
Ti 0.034 0.096 0.979
Ti 0.407 0.071 0.935
Ti 0.275 0.247 0.022
Ti 0.535 0.280 0.925
Si 0.828 0.548 0.060
Si 0.653 0.467 0.895
Si 0.376 0.315 0.314
Si 0.357 0.431 0.059
Si 0.212 0.258 0.895
Si 0.694 0.204 0.644
Si 0.856 0.930 0.061
Si 0.712 0.760 0.895
Si 0.373 0.204 0.643
Si 0.416 0.724 0.061
Si 0.243 0.644 0.895
Si 0.697 0.316 0.312
Si 0.916 0.225 0.061
Si 0.743 0.143 0.897
Si 0.795 0.574 0.478
Si 0.328 0.049 0.062
Si 0.151 0.968 0.896
Si 0.796 0.947 0.478
Ba has 2 to 17 neighbours at 3.12–4.97 Å (uncounted ones from 3.41); Ti has 8 to 14 neighbours at 2.50–4.11 Å (uncounted ones from 2.79); Si has 7 to 9 neighbours at 2.40–3.62 Å (uncounted ones from 3.62).
Volume 32.06 Å³/atom. Energy +15.1 meV/atom.

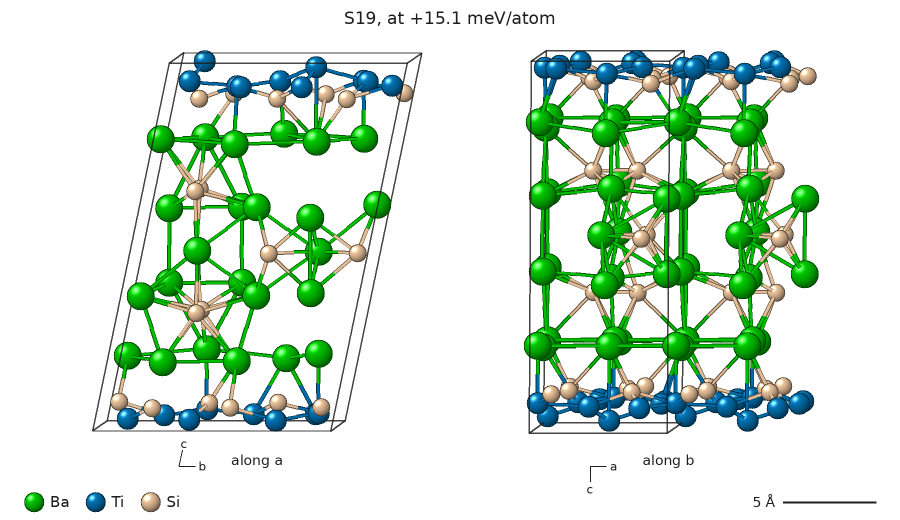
S19, at +15.1 meV/atom, seen along a (left) and along b (right), with its conventional cell outlined.

S20, with 60 atoms in the cell that was calculated:
P1; a 4.288, b 4.288, c 107.121, α 91.1, β 91.1, γ 90.0
Ba 0.496 0.029 0.297
Ba 0.407 0.946 0.114
Ba 0.454 0.988 0.208
Ba 0.879 0.417 0.057
Ba 0.935 0.474 0.171
Ba 0.366 0.901 0.025
Ba 0.981 0.516 0.265
Ba 0.681 0.216 0.661
Ba 0.197 0.732 0.692
Ba 0.571 0.110 0.450
Ba 0.120 0.658 0.542
Ba 0.524 0.058 0.360
Ba 0.600 0.139 0.507
Ba 0.010 0.543 0.327
Ba 0.648 0.186 0.598
Ba 0.052 0.587 0.416
Ba 0.853 0.385 0.994
Ba 0.283 0.811 0.848
Ba 0.811 0.340 0.905
Ba 0.232 0.767 0.755
Ba 0.165 0.701 0.630
Ba 0.713 0.249 0.722
Ba 0.339 0.868 0.962
Ba 0.761 0.295 0.811
Ti 0.921 0.960 0.143
Ti 0.421 0.460 0.143
Ti 0.892 0.931 0.085
Ti 0.468 0.502 0.237
Ti 0.968 0.002 0.237
Ti 0.392 0.431 0.085
Ti 0.085 0.124 0.479
Ti 0.585 0.624 0.479
Ti 0.538 0.572 0.388
Ti 0.134 0.172 0.570
Ti 0.634 0.672 0.570
Ti 0.038 0.072 0.388
Ti 0.797 0.825 0.876
Ti 0.297 0.325 0.876
Ti 0.246 0.281 0.783
Ti 0.826 0.854 0.934
Ti 0.326 0.354 0.934
Ti 0.746 0.781 0.783
Si 0.899 0.438 0.098
Si 0.474 0.009 0.250
Si 0.385 0.924 0.071
Si 0.961 0.495 0.223
Si 0.428 0.967 0.157
Si 0.915 0.454 0.130
Si 0.545 0.079 0.402
Si 0.141 0.678 0.584
Si 0.031 0.566 0.374
Si 0.627 0.165 0.556
Si 0.093 0.632 0.494
Si 0.078 0.617 0.464
Si 0.253 0.788 0.796
Si 0.832 0.361 0.948
Si 0.739 0.274 0.769
Si 0.319 0.847 0.921
Si 0.304 0.832 0.889
Si 0.790 0.319 0.862
Ba has 12 to 20 neighbours at 3.36–4.97 Å (uncounted ones from 4.41); Ti has 12 neighbours at 2.57–3.77 Å; Si has 8 neighbours at 2.57–3.47 Å (uncounted ones from 3.21, among them Si).
Volume 32.81 Å³/atom. Energy +15.6 meV/atom.

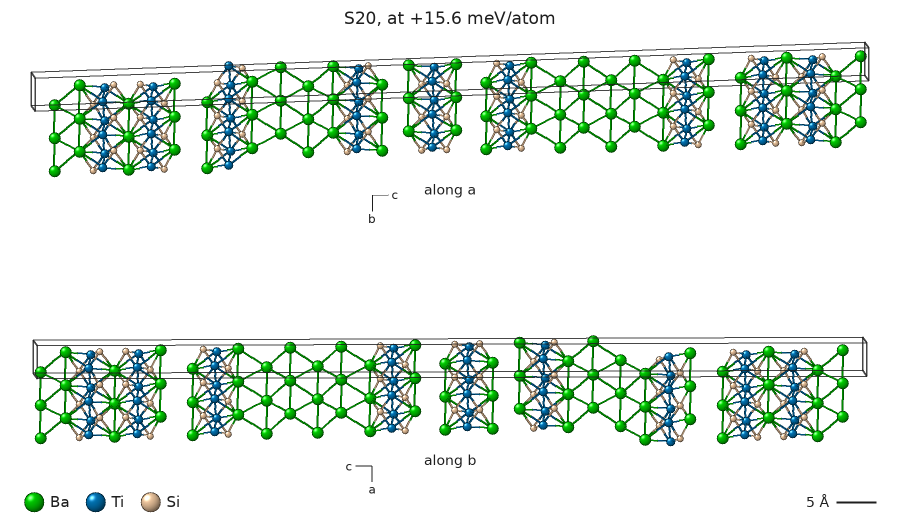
S20, at +15.6 meV/atom, seen along a (above) and along b (below), with its conventional cell outlined.

S21, with 60 atoms in the cell that was calculated:
P1; a 7.550, b 12.718, c 19.764, α 100.6, β 90.4, γ 90.5
Ba 0.897 0.828 0.936
Ba 0.177 0.645 0.125
Ba 0.393 0.625 0.709
Ba 0.887 0.037 0.324
Ba 0.391 0.701 0.923
Ba 0.697 0.475 0.131
Ba 0.094 0.856 0.752
Ba 0.871 0.371 0.331
Ba 0.182 0.103 0.930
Ba 0.681 0.815 0.116
Ba 0.601 0.894 0.790
Ba 0.878 0.699 0.313
Ba 0.334 0.399 0.975
Ba 0.698 0.145 0.099
Ba 0.902 0.123 0.708
Ba 0.380 0.536 0.330
Ba 0.678 0.161 0.907
Ba 0.221 0.974 0.111
Ba 0.595 0.354 0.756
Ba 0.377 0.867 0.326
Ba 0.844 0.522 0.937
Ba 0.177 0.316 0.147
Ba 0.125 0.391 0.781
Ba 0.391 0.194 0.311
Ti 0.875 0.094 0.521
Ti 0.767 0.629 0.467
Ti 0.007 0.648 0.576
Ti 0.385 0.984 0.655
Ti 0.885 0.425 0.517
Ti 0.001 0.892 0.576
Ti 0.761 0.868 0.467
Ti 0.139 0.745 0.465
Ti 0.624 0.777 0.587
Ti 0.373 0.595 0.524
Ti 0.265 0.127 0.463
Ti 0.510 0.145 0.571
Ti 0.877 0.484 0.660
Ti 0.386 0.925 0.514
Ti 0.500 0.392 0.580
Ti 0.262 0.367 0.469
Ti 0.640 0.247 0.465
Ti 0.122 0.276 0.585
Si 0.935 0.320 0.014
Si 0.080 0.543 0.449
Si 0.674 0.572 0.582
Si 0.832 0.616 0.784
Si 0.578 0.443 0.456
Si 0.682 0.976 0.591
Si 0.796 0.692 0.682
Si 0.492 0.738 0.452
Si 0.279 0.785 0.596
Si 0.511 0.950 0.977
Si 0.581 0.043 0.444
Si 0.177 0.071 0.579
Si 0.361 0.115 0.776
Si 0.078 0.941 0.452
Si 0.177 0.476 0.594
Si 0.304 0.192 0.677
Si 0.992 0.239 0.451
Si 0.779 0.284 0.597
Ba has 8 to 16 neighbours at 3.13–4.87 Å (uncounted ones from 3.40); Ti has 10 to 14 neighbours at 2.54–4.02 Å (uncounted ones from 3.36); Si has 7 to 9 neighbours at 2.39–3.94 Å (uncounted ones from 2.80).
Volume 31.08 Å³/atom. Energy +16.0 meV/atom.

S22, with 20 atoms in the cell that was calculated:
Cm; a 6.100, b 6.100, c 35.219, α 90.0, β 90.0, γ 90.0
Ba 2a 0.729 0.000 0.920
Ba 2a 0.227 0.000 0.479
Ba 2a 0.728 0.000 0.379
Ba 2a 0.728 0.000 0.110
Ba 2a 0.727 0.000 0.651
Ba 2a 0.229 0.000 0.013
Ba 2a 0.227 0.000 0.823
Ba 2a 0.228 0.000 0.280
Ti 4b 0.477 0.250 0.563
Ti 4b 0.478 0.250 0.195
Ti 4b 0.477 0.251 0.739
Si 2a 0.728 0.000 0.236
Si 2a 0.727 0.000 0.780
Si 2a 0.228 0.000 0.153
Si 2a 0.227 0.000 0.699
Si 2a 0.227 0.000 0.603
Si 2a 0.727 0.000 0.522
Ba has 12 to 20 neighbours at 3.40–4.65 Å (uncounted ones from 4.37); Ti has 12 neighbours at 2.57–3.77 Å; Si has 8 neighbours at 2.57–3.48 Å (uncounted ones from 3.36, among them Si).
Volume 32.76 Å³/atom. Energy +16.0 meV/atom.

The lowest state's formation energy from the elements is -0.352 eV per atom. It lies at +161.6 meV/atom against the lowest mixture of the competing phases that were tried. At 0 K in this potential, Ba4Ti3Si3 is unstable against decomposition into Ba, Ba2Si and Ti5Si3. In this potential, at 100, 200, 300, 450, 600, 750 and 900 K Ba4Ti3Si3 is unstable, and would split into Ba, Ba2Si and Ti5Si3.
